# The orderings of LiScAlPbBr9 on framework F3

The nominal charges in LiScAlPbBr9 are Li +1, Sc +3, Al +3, Pb +2 and Br -1. This lists ways in which its elements can be arranged on one framework, each relaxed, atoms and cell together. These energies come from a learned interatomic potential, not from DFT, and are for static structures at zero pressure.

Framework F3 was taken from state S9. In its cell of 52 atoms, Li and Pb share sites, which gives 70 arrangements. With the shared sites taken as alike it has space group P-1, and 4 symmetry operations map the cell on itself. Symmetry leaves 24 distinct ones, and all were relaxed. In 3 the atoms left the framework as they relaxed.

The mean cell, in Å and degrees: a 8.746, b 10.472, c 17.811, α 89.7, β 100.4, γ 92.5
Its other atoms, in fractional coordinates:
Sc 0.653 0.208 0.387
Sc 0.349 0.792 0.614
Sc 0.151 0.708 0.387
Sc 0.846 0.294 0.615
Al 0.526 0.289 0.893
Al 0.477 0.712 0.107
Al 0.025 0.784 0.895
Al 0.976 0.214 0.104
Br 0.473 0.277 0.015
Br 0.539 0.998 0.326
Br 0.462 0.002 0.674
Br 0.377 0.270 0.418
Br 0.431 0.648 0.362
Br 0.625 0.094 0.873
Br 0.806 0.814 0.807
Br 0.292 0.910 0.473
Br 0.201 0.953 0.885
Br 0.606 0.348 0.268
Br 0.398 0.652 0.732
Br 0.798 0.047 0.116
Br 0.708 0.091 0.527
Br 0.375 0.905 0.127
Br 0.531 0.726 0.985
Br 0.566 0.352 0.638
Br 0.622 0.731 0.581
Br 0.195 0.181 0.191
Br 0.970 0.773 0.016
Br 0.037 0.498 0.326
Br 0.957 0.504 0.676
Br 0.876 0.770 0.419
Br 0.933 0.147 0.363
Br 0.129 0.592 0.877
Br 0.304 0.319 0.807
Br 0.792 0.410 0.474
Br 0.704 0.455 0.882
Br 0.103 0.848 0.268
Br 0.894 0.151 0.732
Br 0.299 0.544 0.116
Br 0.207 0.590 0.526
Br 0.876 0.408 0.124
Br 0.029 0.225 0.983
Br 0.068 0.852 0.638
Br 0.122 0.233 0.583
Br 0.697 0.683 0.194
The shared sites:
1 0.501 0.001 0.001
2 0.000 0.001 0.500
3 0.189 0.082 0.713
4 0.810 0.917 0.288
5 0.998 0.499 0.998
6 0.500 0.501 0.501
7 0.685 0.582 0.710
8 0.310 0.417 0.285

Each line gives the elements on the shared sites in that order, the space group before relaxing if it isn't P1, the number of arrangements that symmetry makes the same as this one, the relaxed volume in Å³/atom, and the energy in meV per atom above the lowest state of LiScAlPbBr9 that the search found. 

Pb Li Pb Li Pb Li Li Pb, P-1, ×2, 31.13, +32.0
Li Pb Li Li Li Pb Pb Pb, P-1, ×2, 30.58, +22.3
Pb Pb Li Li Pb Li Pb Li, ×4, 30.93, +37.3
Li Pb Pb Li Pb Li Pb Li, ×4, 30.75, +21.9, left the framework
Pb Pb Li Li Pb Pb Li Li, P-1, ×1, 30.74, +37.3
Pb Pb Pb Li Li Li Li Pb, ×4, 31.04, +24.8
Li Pb Pb Pb Pb Li Li Li, P-1, ×2, 31.00, +24.9
Li Li Pb Pb Li Li Pb Pb, P-1, ×1, 30.45, +4.3
Pb Pb Pb Pb Li Li Li Li, P-1, ×2, 30.95, +26.9
Li Pb Pb Li Pb Li Li Pb, ×4, 31.03, +24.1
Pb Li Pb Li Pb Li Pb Li, ×2, 30.72, +34.6
Pb Pb Pb Li Li Li Pb Li, ×4, 30.72, +21.5, left the framework
Li Pb Pb Pb Li Li Pb Li, ×4, 30.61, +15.7
Pb Li Pb Li Li Li Pb Pb, ×4, 31.02, +17.3
Li Pb Li Li Pb Li Pb Pb, P-1, ×2, 30.99, +25.5
Pb Pb Li Li Li Pb Pb Li, ×4, 30.88, +28.4
Li Pb Pb Li Li Pb Pb Li, ×2, 30.61, +22.6
Li Pb Pb Li Li Li Pb Pb, ×4, 30.61, +15.2
Pb Pb Li Li Li Li Pb Pb, P-1, ×2, 31.08, +24.6
Li Pb Li Li Pb Pb Pb Li, ×4, 30.62, +24.9, left the framework
Pb Pb Pb Li Pb Li Li Li, ×4, 30.87, +37.4
Pb Li Li Li Pb Li Pb Pb, P-1, ×2, 31.21, +33.9
Li Pb Pb Li Li Pb Li Pb, P-1, ×2, 30.68, +21.0
Li Li Pb Li Pb Li Pb Pb, ×4, 31.08, +18.0

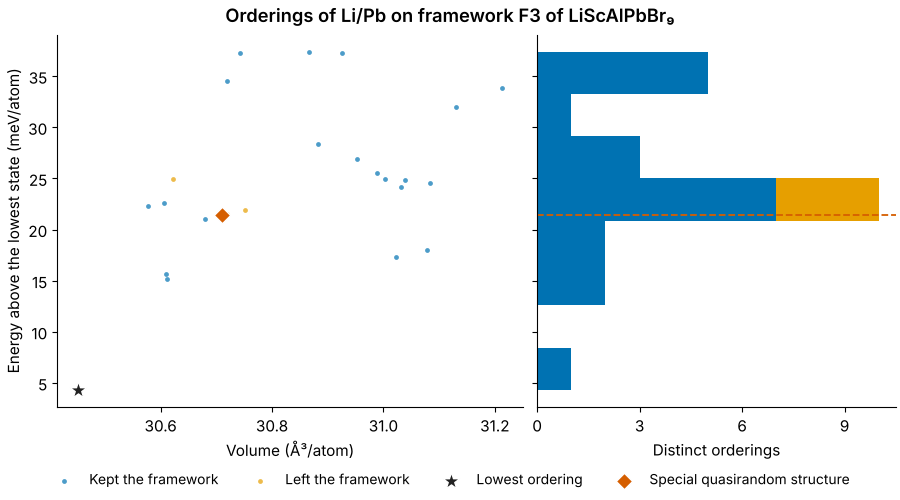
The 24 distinct orderings of Li/Pb in the 52-atom cell of framework F3 lie from +4.3 to +37.4 meV/atom once relaxed. The special quasirandom structure lies at +21.5. The mean over all arrangements is +24.6. In 3 the atoms left the framework.
